# Phonon polaritons: Ba4SnW3O14, polymorph S1

The nominal charges in Ba4SnW3O14 are Ba +2, Sn +2, W +6 and O -2.

The modes are from r²SCAN+rVV10, and the response to a field from r²SCAN, in our DFT code.

Light and a polar vibration of the same frequency mix into a phonon polariton. Its wave vector is k = 2πν√ε(ν), where ε(ν) is ε∞ plus each mode's S/(ν₀² − ν²). The strengths S follow from the Born charges and the modes, and are printed in the log of the infrared spectrum.

With ε∞ of 4.441, 4.736 and 4.228 along x, y and z, and without damping, these give the following. A dash marks a negative permittivity, at which no wave travels. Only the diagonal is used, which is approximate in a crystal of this low symmetry.

| cm⁻¹ | ε xx | ε yy | ε zz | k/2π along x, y, z's fields (cm⁻¹) |
| --- | --- | --- | --- | --- |
| 15.4 | 17.86 | 31.91 | 14.12 | 65 87 58 |
| 30.4 | 18.54 | 34.86 | 14.57 | 131 179 116 |
| 45.4 | 20.29 | 47.36 | 15.62 | 204 312 179 |
| 60.4 | 79.45 | -3.42 | 34.23 | 538 – 353 |
| 75.4 | 21.60 | 36.82 | 20.32 | 350 458 340 |
| 90.4 | 19.71 | 19.25 | -26.56 | 401 397 – |
| 105.4 | 244.07 | -46.07 | 107.09 | 1647 – 1091 |
| 120.4 | 4.95 | 15.13 | 17.84 | 268 468 508 |
| 135.4 | 12.64 | 23.76 | 0.76 | 481 660 118 |
| 150.4 | 12.70 | 10.77 | -2.62 | 536 493 – |
| 165.4 | 35.74 | 20.18 | 7.32 | 989 743 447 |
| 180.4 | 3.34 | -60.88 | 6.88 | 330 – 473 |
| 195.4 | 3.33 | 24.34 | 7.39 | 357 964 531 |
| 210.4 | 9.91 | 35.90 | 8.81 | 662 1261 625 |
| 225.4 | 7.46 | 62.22 | 9.40 | 616 1778 691 |
| 240.4 | 12.99 | 300.17 | 11.15 | 866 4165 803 |
| 255.4 | 16.82 | -7.51 | 13.67 | 1047 – 944 |
| 270.4 | 22.37 | -44.60 | 7.65 | 1279 – 748 |
| 285.4 | 110.29 | -15.10 | 148.68 | 2997 – 3480 |
| 300.4 | -44.20 | 0.14 | 9.01 | – 112 902 |
| 315.4 | 320.37 | -70.75 | 86.14 | 5645 – 2927 |
| 330.4 | -21.72 | -11.70 | 13.52 | – – 1215 |
| 345.4 | 31.21 | -6.68 | 165.06 | 1930 – 4438 |
| 360.4 | -7.31 | -2.98 | 77.64 | – – 3176 |
| 375.4 | -2.02 | 0.03 | -8.82 | – 66 – |
| 390.4 | 6.29 | -5.19 | -1.61 | 979 – – |
| 405.4 | 0.65 | 1.21 | 1.05 | 326 446 415 |
| 420.4 | 1.17 | -1.89 | 1.68 | 455 – 544 |
| 435.4 | 2.90 | 4.88 | 3.18 | 741 962 777 |
| 450.4 | 3.72 | -11.01 | 4.52 | 868 – 957 |
| 465.4 | 5.06 | 2.96 | 6.90 | 1046 801 1223 |
| 480.4 | 6.53 | 5.56 | 1.98 | 1228 1133 676 |
| 495.4 | 8.78 | 8.77 | 5.43 | 1468 1467 1154 |
| 510.4 | 14.12 | 18.19 | 7.75 | 1918 2177 1421 |
| 525.4 | 135.50 | -35.56 | 41.30 | 6116 – 3377 |
| 540.4 | -6.30 | -4.01 | 3.61 | – – 1026 |
| 555.4 | 0.73 | 0.45 | 6.36 | 475 372 1401 |
| 570.4 | 4.12 | 2.76 | 8.49 | 1158 948 1662 |
| 585.4 | 8.50 | 4.67 | 11.99 | 1706 1265 2027 |
| 600.4 | 43.93 | 6.90 | 38.36 | 3979 1577 3719 |
| 615.4 | -7.15 | 10.80 | 3.64 | – 2023 1174 |
| 630.4 | -0.69 | 26.21 | 12.83 | – 3227 2258 |
| 645.4 | 1.88 | -23.09 | 33.36 | 884 – 3728 |
| 660.4 | 2.08 | -3.10 | -66.52 | 953 – – |
| 675.4 | 4.29 | 2.18 | -14.11 | 1398 998 – |
| 690.4 | 6.40 | 7.88 | -6.36 | 1746 1937 – |
| 705.4 | 10.61 | 42.47 | -2.27 | 2298 4597 – |
| 720.4 | 34.79 | -15.43 | -8.39 | 4249 – – |
| 735.4 | -3.92 | -5.63 | -2.33 | – – – |
| 750.4 | -20.74 | -2.32 | -1.43 | – – – |
| 765.4 | -4.94 | -2.21 | -0.42 | – – – |
| 780.4 | -2.20 | -1.76 | 0.17 | – – 326 |
| 795.4 | -0.89 | -0.38 | 0.63 | – – 630 |
| 810.4 | -0.08 | 0.22 | 1.00 | – 376 810 |
| 825.4 | 0.48 | 0.65 | 1.33 | 574 666 953 |
| 840.4 | 0.91 | 1.00 | 1.75 | 800 839 1111 |
| 855.4 | 1.23 | 1.28 | 0.81 | 950 969 772 |
| 870.4 | 1.51 | 1.53 | 1.70 | 1068 1075 1135 |
| 885.4 | 1.74 | 1.73 | 2.07 | 1166 1166 1274 |
| 900.4 | 1.91 | 1.91 | 1.88 | 1245 1246 1235 |
| 915.4 | 2.08 | 2.08 | 2.12 | 1320 1319 1334 |
| 930.4 | 2.23 | 2.22 | 2.27 | 1388 1387 1401 |
| 945.4 | 2.35 | 2.35 | 2.38 | 1451 1450 1460 |
| 960.4 | 2.47 | 2.47 | 2.49 | 1509 1509 1514 |
| 975.4 | 2.57 | 2.58 | 2.58 | 1564 1566 1565 |
| 990.4 | 2.66 | 2.67 | 2.66 | 1617 1620 1614 |
| 1005.4 | 2.75 | 2.76 | 2.73 | 1667 1672 1662 |
| 1020.4 | 2.83 | 2.85 | 2.80 | 1716 1722 1707 |
| 1035.4 | 2.90 | 2.93 | 2.86 | 1763 1771 1751 |
| 1050.4 | 2.96 | 3.00 | 2.92 | 1808 1819 1795 |
| 1065.4 | 3.02 | 3.06 | 2.97 | 1853 1865 1837 |
| 1080.4 | 3.08 | 3.13 | 3.02 | 1897 1910 1878 |
| 1095.4 | 3.13 | 3.19 | 3.07 | 1939 1955 1919 |
| 1110.4 | 3.18 | 3.24 | 3.11 | 1981 1999 1959 |

Where some of the whole tensor's principal values are negative and others positive the crystal is hyperbolic, and guides light on cones. These are the ranges over which the number of negative values stays the same, leaving out those narrower than 3 cm⁻¹:

| From (cm⁻¹) | To (cm⁻¹) | Signs |
| --- | --- | --- |
| 80 | 85 | one principal value negative |
| 109 | 114 | two negative |
| 114 | 121 | one principal value negative |
| 126 | 135 | one principal value negative |
| 142 | 146 | one principal value negative |
| 148 | 152 | one principal value negative |
| 168 | 173 | one principal value negative |
| 186 | 192 | one principal value negative |
| 243 | 256 | one principal value negative |
| 259 | 264 | one principal value negative |
| 269 | 286 | one principal value negative |
| 286 | 290 | two negative |
| 291 | 298 | one principal value negative |
| 300 | 309 | one principal value negative |
| 313 | 316 | one principal value negative |
| 317 | 336 | two negative |
| 336 | 346 | two negative |
| 349 | 353 | two negative |
| 353 | 357 | all three negative |
| 357 | 361 | two negative |
| 361 | 375 | all three negative |
| 375 | 382 | two negative |
| 383 | 387 | one principal value negative |
| 387 | 393 | two negative |
| 393 | 399 | all three negative |
| 400 | 407 | one principal value negative |
| 409 | 416 | one principal value negative |
| 448 | 456 | one principal value negative |
| 474 | 478 | one principal value negative |
| 521 | 526 | one principal value negative |
| 527 | 553 | two negative |
| 553 | 565 | one principal value negative |
| 603 | 638 | one principal value negative |
| 639 | 655 | one principal value negative |
| 656 | 668 | two negative |
| 668 | 709 | one principal value negative |
| 712 | 717 | one principal value negative |
| 717 | 724 | two negative |
| 725 | 738 | all three negative |
| 738 | 746 | two negative |
| 746 | 756 | all three negative |
| 759 | 772 | all three negative |
| 777 | 804 | two negative |
| 804 | 814 | one principal value negative |

A flat face binds a surface polariton near where ε rises through −1, and a small sphere resonates where it rises through −2. Taking each axis as if it were isotropic, and leaving out crossings that lie within 1 cm⁻¹ of a mode with strength along that axis:

| Axis | ε = −1 (cm⁻¹) | ε = −2 (cm⁻¹) |
| --- | --- | --- |
| x | 62, 87, 117, 128, 139, 172, 180, 192, 222, 304, 342, 379, 402, 412, 550, 629, 657, 737, 794 | 62, 87, 116, 128, 139, 172, 180, 191, 222, 304, 342, 375, 400, 411, 547, 625, 736, 782 |
| y | 53, 61, 72, 85, 108, 114, 146, 182, 256, 300, 370, 396, 421, 455, 549, 665, 755, 772, 786 | 53, 60, 72, 84, 108, 114, 146, 182, 256, 299, 365, 394, 420, 454, 545, 663, 752, 766, 780 |
| z | 92, 112, 135, 139, 151, 269, 290, 322, 351, 357, 391, 398, 411, 478, 533, 611, 709, 744, 755, 853 | 92, 112, 134, 139, 151, 269, 289, 321, 351, 357, 390, 395, 410, 477, 532, 611, 706, 738, 748 |

With a break of under 0.5 cm⁻¹ taken as none, the widest band in which ε is under −1 is 746.2–793.8 cm⁻¹ along x, 709.5–754.8 cm⁻¹ along y and 655.6–708.9 cm⁻¹ along z. Such a band can end within 1 cm⁻¹ of a mode, and so at a crossing that the table leaves out.

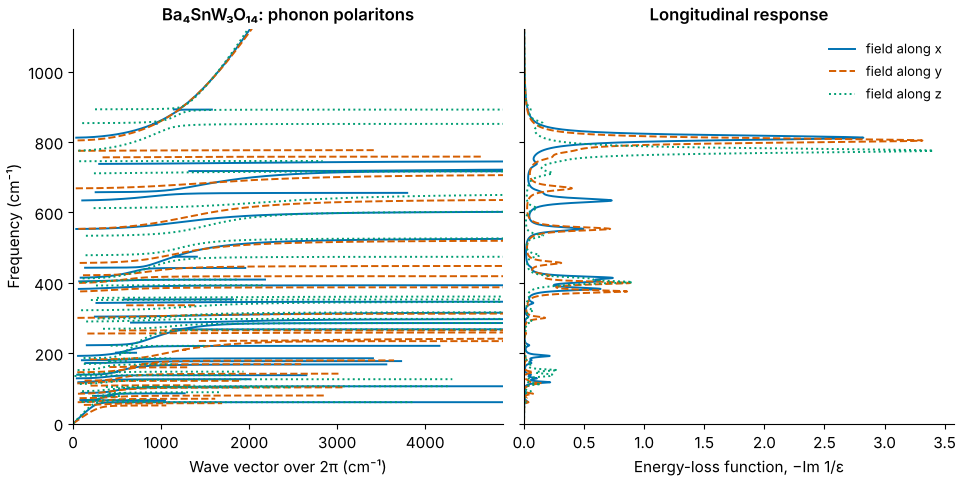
Left: the dispersion of light in polymorph S1 of Ba4SnW3O14, without damping, for a field along each Cartesian axis. No wave travels where a curve is missing. Right: the energy-loss function with the assumed widths, which peaks at the longitudinal frequencies.

The widest ranges over which it is hyperbolic without a break, on a grid with steps of 0.19 cm⁻¹, are 603–724, 521–565 and 266–309 cm⁻¹.
